# Adsorption of small molecules: VXe2Se3N, polymorph S1

The nominal charges in VXe2Se3N are V +5, Xe +2, Se -2 and N -3.

## Set-up

The slabs are cut from polymorph S1, as DFT relaxed it. Its indices are those of the surface energies.

The adsorption energy is E = E_both − E_slab − E_molecule, which is negative where the molecule binds. It bears on how the crystal takes to air, and on its use as a sensor or a catalyst.

The face is (001), on its best cut. It is the upper side of the (001) slab, whose other side differs and isn't searched. It is in a slab of 56 atoms whose surface cell is 6.91 by 11.35 Å at 100.8°, with one molecule in it. The sites are searched in PET-MAD, an open machine-learned potential trained on r²SCAN, with the D3 dispersion correction added. In each try the molecule is turned at random, lowered at a random place until it touches, and relaxed together with 6 of the slab's atoms. Those over 4 Å under the top are held. So are the magnetic atoms and their nearest neighbours, out to 1.15 times each one's shortest distance, where PET-OMat had relaxed them, since PET-MAD has no spin. Any binding to them is therefore unsure, in either direction. Water is also started split, as OH and H. A molecule counts as split if its own bonds have changed. After each try the molecule is taken away and the face relaxed again. If that lies over 0.05 eV under the clean face, the molecule has also set off a change of the face, and E_slab is the changed face's energy. A try doesn't count if it gains over 6 eV, if it only swaps an H with the slab, or if the molecule or a piece of it ends over 4.5 Å from the slab.

## The search

PET-MAD returned −257.8813 eV for the clean slab, and the following for the molecules alone.

| Molecule | Energy (eV) | Bonds (Å) |
| --- | --- | --- |
| H₂O | −15.3019 | O–H 0.96, O–H 0.96 |
| CO₂ | −24.7570 | C–O 1.16, C–O 1.16 |
| CO | −16.0395 | O–C 1.13 |
| NH₃ | −20.7768 | N–H 1.01, N–H 1.01, N–H 1.01 |

### H₂O

The contacts are the shortest distance from each of the molecule's elements to the slab, and name the molecule's atom first. The height is its mean above the face's outermost atom.

| Started | Ended | Energy (eV) | E_slab (eV) | Adsorption energy (eV) | Its bonds (Å) | Closest contacts (Å) | Height (Å) | Face's largest move (Å) | Counts |
| --- | --- | --- | --- | --- | --- | --- | --- | --- | --- |
| whole | whole | −273.2712 | −257.8813 | −0.088 | O–H 0.96, O–H 0.96 | H–N 2.48, O–N 3.12 | 1.88 | 0.45 | yes |
| whole | whole | −273.2691 | −257.8813 | −0.086 | O–H 0.96, O–H 0.96 | H–N 3.03, O–Xe 3.52 | 2.53 | 0.49 | yes |
| whole | whole | −273.2674 | −257.8813 | −0.084 | O–H 0.96, O–H 0.96 | O–N 3.23, H–Xe 3.40 | 2.19 | 1.07 | yes |
| split | whole | −273.2594 | −257.8813 | −0.076 | O–H 0.96, O–H 0.96 | H–N 2.59, O–N 3.32 | 1.88 | 0.83 | yes |
| whole | whole | −273.2589 | −257.8813 | −0.076 | O–H 0.96, O–H 0.96 | H–N 3.01, O–N 3.61 | 2.42 | 0.38 | yes |
| whole | whole | −273.2435 | −257.8813 | −0.060 | O–H 0.96, O–H 0.96 | H–N 2.28, O–N 3.18 | 2.66 | 0.55 | yes |
| whole | whole | −273.2356 | −257.8813 | −0.052 | O–H 0.96, O–H 0.96 | H–Xe 3.42, O–Xe 3.64 | 2.52 | 0.72 | yes |
| whole | whole | −273.2314 | −257.8813 | −0.048 | O–H 0.96, O–H 0.96 | H–N 2.99, O–N 3.21 | 1.84 | 0.88 | yes |
| whole | whole | −273.2302 | −257.8813 | −0.047 | O–H 0.96, O–H 0.96 | H–Xe 3.32, O–Xe 3.91 | 3.04 | 0.63 | yes |
| whole | whole | −273.2238 | −257.8813 | −0.041 | O–H 0.96, O–H 0.96 | H–Xe 3.81, O–Xe 4.00 | 3.95 | 0.43 | yes |
| whole | whole | −273.2200 | −257.8813 | −0.037 | O–H 0.96, O–H 0.96 | H–Xe 3.41, O–Xe 3.70 | 3.07 | 0.61 | yes |
| whole | whole | −273.2028 | −257.8813 | −0.020 | O–H 0.96, O–H 0.96 | H–Xe 3.45, O–Xe 4.10 | 3.56 | 0.56 | yes |
| split | whole | −273.1939 | −257.8813 | −0.011 | O–H 0.96, O–H 0.96 | H–Xe 3.54, O–Xe 3.60 | 2.12 | 0.60 | yes, though still falling |
| whole | whole | −273.1938 | −257.8813 | −0.011 | O–H 0.96, O–H 0.96 | O–Xe 3.66, H–Xe 3.69 | 2.37 | 0.63 | yes |
| split | whole | −273.1937 | −257.8813 | −0.010 | O–H 0.96, O–H 0.96 | H–Xe 3.48, O–Xe 3.72 | 2.22 | 0.80 | yes |
| whole | whole | −273.1861 | −257.8813 | −0.003 | O–H 0.96, O–H 0.96 | H–Xe 3.39, O–Xe 3.74 | 2.17 | 0.80 | yes |
| split | whole | −273.1854 | −257.8813 | −0.002 | O–H 0.96, O–H 0.96 | H–N 2.42, O–N 3.08 | −1.58 | 1.84 | yes |
| split | whole | −273.1754 | −257.8813 | 0.008 | O–H 0.96, O–H 0.96 | H–Xe 3.68, O–Xe 3.82 | 2.54 | 0.65 | yes, though still falling |
| whole | whole | −273.1717 | −257.8813 | 0.012 | O–H 0.96, O–H 0.96 | H–Xe 3.52, O–Xe 3.59 | 2.10 | 0.50 | yes |
| split | whole | −272.5524 | −257.8813 | 0.631 | O–H 0.96, O–H 0.97 | H–N 2.53, O–Xe 2.98 | −1.44 | 2.02 | yes, though still falling |
| split | split | −269.7706 | −257.8813 | 3.413 | O–H 0.97 | H–Se 1.62, O–Se 1.91 | −3.47 | 0.79 | yes |
| split | split | −269.1390 | −257.8813 | 4.044 | O–H 0.96 | H–Xe 1.85, O–Xe 2.32 | 0.26 | 0.71 | yes |
| split | split | −269.0917 | −257.8813 | 4.092 | O–H 0.96 | H–Xe 1.77, O–Xe 2.22 | 0.23 | 0.56 | yes |
| split | split | −269.0470 | −257.8813 | 4.136 | O–H 0.96 | H–Xe 1.76, O–Xe 2.18 | 0.32 | 0.71 | yes |
| split | split | −269.0351 | −257.8813 | 4.148 | O–H 0.96 | H–Xe 1.75, O–Xe 2.19 | −0.29 | 0.61 | yes |
| split | split | −269.0032 | −257.8813 | 4.180 | O–H 0.97 | H–Se 1.51, O–Xe 2.73 | −0.12 | 0.74 | yes |
| split | split | −268.7855 | −257.8813 | 4.398 | O–H 0.95 | H–Se 1.50, O–N 2.79 | −0.76 | 0.75 | yes, though still falling |
| split | split | −268.4144 | −257.8813 | 4.769 | O–H 0.97 | H–Se 1.62, O–Xe 2.61 | −0.81 | 0.57 | yes |

### CO₂

| Started | Ended | Energy (eV) | E_slab (eV) | Adsorption energy (eV) | Its bonds (Å) | Closest contacts (Å) | Height (Å) | Face's largest move (Å) | Counts |
| --- | --- | --- | --- | --- | --- | --- | --- | --- | --- |
| whole | whole | −283.0152 | −257.8813 | −0.377 | C–O 1.16, C–O 1.16 | C–N 3.11, O–N 3.15 | 2.69 | 0.47 | yes |
| whole | whole | −282.9898 | −257.8813 | −0.352 | C–O 1.16, C–O 1.16 | O–N 3.19, C–N 3.29 | 2.20 | 0.69 | yes |
| whole | whole | −282.9841 | −257.8813 | −0.346 | C–O 1.16, C–O 1.16 | O–Xe 3.71, C–Xe 3.97 | 3.00 | 0.31 | yes |
| whole | whole | −282.9838 | −257.8813 | −0.345 | C–O 1.16, C–O 1.16 | C–N 3.08, O–N 3.18 | 2.65 | 0.56 | yes |
| whole | whole | −282.9672 | −257.8813 | −0.329 | C–O 1.16, C–O 1.16 | O–N 3.22, C–N 3.26 | 2.43 | 0.41 | yes |
| whole | whole | −282.9574 | −257.8813 | −0.319 | C–O 1.16, C–O 1.16 | O–N 3.19, C–Xe 3.84 | 2.97 | 0.58 | yes |
| whole | whole | −282.9561 | −257.8813 | −0.318 | C–O 1.16, C–O 1.16 | O–Xe 3.78, C–Xe 3.94 | 2.22 | 0.51 | yes |
| whole | whole | −282.9527 | −257.8813 | −0.314 | C–O 1.16, C–O 1.16 | C–Xe 3.89, O–Xe 3.91 | 2.37 | 0.43 | yes |
| whole | whole | −282.9495 | −257.8813 | −0.311 | C–O 1.16, C–O 1.16 | C–Xe 3.90, O–Xe 4.06 | 3.46 | 0.70 | yes |
| whole | whole | −282.9462 | −257.8813 | −0.308 | C–O 1.16, C–O 1.16 | C–Xe 3.80, O–Xe 3.80 | 3.21 | 0.75 | yes |
| whole | whole | −282.9437 | −257.8813 | −0.305 | C–O 1.16, C–O 1.16 | C–Xe 3.79, O–Xe 3.91 | 2.51 | 0.56 | yes |
| whole | whole | −282.9211 | −257.8813 | −0.283 | C–O 1.16, C–O 1.16 | O–Xe 3.96, C–Xe 3.99 | 3.94 | 0.52 | yes |
| whole | whole | −282.9019 | −257.8813 | −0.264 | C–O 1.16, C–O 1.16 | O–Xe 3.79, C–Xe 3.84 | 2.49 | 0.66 | yes |
| whole | whole | −282.8994 | −257.8813 | −0.261 | C–O 1.16, C–O 1.16 | O–Xe 3.72, C–Xe 4.30 | 3.87 | 0.47 | yes |

### CO

| Started | Ended | Energy (eV) | E_slab (eV) | Adsorption energy (eV) | Its bonds (Å) | Closest contacts (Å) | Height (Å) | Face's largest move (Å) | Counts |
| --- | --- | --- | --- | --- | --- | --- | --- | --- | --- |
| whole | whole | −274.0947 | −257.8813 | −0.174 | O–C 1.13 | C–N 3.88, O–Xe 4.12 | 3.26 | 0.57 | yes |
| whole | whole | −274.0834 | −257.8813 | −0.163 | O–C 1.13 | C–N 3.97, O–Xe 4.12 | 3.01 | 0.47 | yes |
| whole | whole | −274.0814 | −257.8813 | −0.161 | O–C 1.13 | C–Xe 4.04, O–Xe 4.21 | 3.82 | 0.53 | yes |
| whole | whole | −274.0719 | −257.8813 | −0.151 | O–C 1.13 | C–Xe 4.05, O–Xe 4.30 | 3.92 | 0.67 | yes |
| whole | whole | −274.0643 | −257.8813 | −0.143 | O–C 1.13 | C–N 3.55, O–N 3.74 | 3.08 | 0.62 | yes |
| whole | whole | −274.0442 | −257.8813 | −0.123 | O–C 1.13 | C–Xe 4.02, O–Xe 4.46 | 4.10 | 0.51 | yes |
| whole | whole | −274.0422 | −257.8813 | −0.121 | O–C 1.13 | C–N 3.41, O–N 3.52 | 2.47 | 0.74 | yes |
| whole | whole | −274.0287 | −257.8813 | −0.108 | O–C 1.13 | O–N 3.30, C–N 3.36 | 2.41 | 0.27 | yes |
| whole | whole | −274.0273 | −257.8813 | −0.106 | O–C 1.13 | C–Xe 4.07, O–Xe 4.38 | 3.89 | 0.43 | yes |
| whole | whole | −274.0198 | −257.8813 | −0.099 | O–C 1.13 | C–Xe 3.81, O–Xe 4.04 | 2.54 | 0.61 | yes |
| whole | whole | −274.0131 | −257.8813 | −0.092 | O–C 1.13 | O–N 3.24, C–Xe 4.01 | 2.53 | 0.35 | yes |
| whole | whole | −274.0000 | −257.8813 | −0.079 | O–C 1.13 | C–Xe 3.88, O–Xe 3.97 | 2.28 | 0.50 | yes |
| whole | whole | −273.9939 | −257.8813 | −0.073 | O–C 1.13 | C–Xe 3.97, O–Xe 4.07 | 2.46 | 0.58 | yes |
| whole | whole | −273.9910 | −257.8813 | −0.070 | O–C 1.13 | C–Xe 3.87, O–Xe 4.08 | 2.60 | 0.56 | yes |

### NH₃

| Started | Ended | Energy (eV) | E_slab (eV) | Adsorption energy (eV) | Its bonds (Å) | Closest contacts (Å) | Height (Å) | Face's largest move (Å) | Counts |
| --- | --- | --- | --- | --- | --- | --- | --- | --- | --- |
| whole | whole | −278.7214 | −257.8813 | −0.063 | N–H 1.01, N–H 1.01, N–H 1.01 | H–N 3.18, N–Xe 3.80 | 2.79 | 0.60 | yes |
| whole | whole | −278.7143 | −257.8813 | −0.056 | N–H 1.01, N–H 1.01, N–H 1.01 | H–N 3.02, N–N 3.30 | 2.44 | 0.99 | yes |
| whole | whole | −278.7054 | −257.8813 | −0.047 | N–H 1.01, N–H 1.01, N–H 1.01 | H–N 3.10, N–N 3.65 | 2.67 | 0.69 | yes |
| whole | whole | −278.7010 | −257.8813 | −0.043 | N–H 1.01, N–H 1.01, N–H 1.01 | H–N 3.35, N–N 3.48 | 2.86 | 0.78 | yes |
| whole | whole | −278.6983 | −257.8813 | −0.040 | N–H 1.01, N–H 1.01, N–H 1.01 | H–Xe 3.59, N–Xe 3.73 | 3.21 | 0.73 | yes |
| whole | whole | −278.6938 | −257.8813 | −0.036 | N–H 1.01, N–H 1.01, N–H 1.01 | H–N 3.01, N–N 3.65 | 3.18 | 0.42 | yes |
| whole | whole | −278.6913 | −257.8813 | −0.033 | N–H 1.01, N–H 1.01, N–H 1.01 | H–Xe 3.57, N–Xe 3.81 | 3.43 | 0.64 | yes |
| whole | whole | −278.6863 | −257.8813 | −0.028 | N–H 1.01, N–H 1.01, N–H 1.01 | H–N 3.00, N–N 3.91 | 2.74 | 0.74 | yes |
| whole | whole | −278.6690 | −257.8813 | −0.011 | N–H 1.01, N–H 1.01, N–H 1.01 | H–Xe 3.69, N–Xe 4.03 | 2.68 | 0.83 | yes |
| whole | whole | −278.6685 | −257.8813 | −0.010 | N–H 1.01, N–H 1.01, N–H 1.01 | H–Xe 3.56, N–Xe 3.89 | 2.72 | 0.87 | yes |
| whole | whole | −278.6635 | −257.8813 | −0.005 | N–H 1.01, N–H 1.01, N–H 1.01 | H–Xe 3.61, N–Xe 3.77 | 2.52 | 0.74 | yes |
| whole | whole | −278.6422 | −257.8813 | 0.016 | N–H 1.01, N–H 1.01, N–H 1.01 | H–Xe 3.15, N–Xe 4.07 | 2.39 | 0.75 | yes |
| whole | whole | −278.6280 | −257.8813 | 0.030 | N–H 1.01, N–H 1.01, N–H 1.01 | H–Xe 3.39, N–Xe 3.99 | 3.21 | 0.49 | yes |
| whole | whole | −278.6160 | −257.8813 | 0.042 | N–H 1.01, N–H 1.01, N–H 1.01 | H–Xe 3.27, N–Xe 3.89 | 3.10 | 0.50 | yes |

For the most strongly bound try, CO₂, E = −283.0152 − (−257.8813) − (−24.7570) = −0.377 eV. The whole search took 6 minutes on a machine with 60 CPU cores.

## The check in DFT

These lowest tries are run as they are in r²SCAN+rVV10+U, with a dipole correction, a 600 eV cutoff and a 6×4×1 mesh. Forces remain, since DFT relaxes nothing here and the held atoms never moved. Some spins start up and the others down, as in the lowest order that fits the crystal's cell. No other order or filling of the orbitals was tried in the slabs. U is 1.5 eV on V, as calculated for this crystal. The crystal's cell and atoms were relaxed without U, and are kept. For the clean slab VASP printed:

```
       N       E                     dE             d eps       ncg     rms          rms(c)
DAV:   1    -0.922329883273E+03   -0.92233E+03   -0.97184E+00 23895   0.196E+01    0.739E+00
DAV:   2    -0.921966037122E+03    0.36385E+00   -0.36020E+00 27210   0.144E+01    0.671E+00
DAV:   3    -0.921717653076E+03    0.24838E+00   -0.50664E-01 28170   0.773E+00    0.280E+00
DAV:   4    -0.921748874565E+03   -0.31221E-01   -0.11515E-01 27525   0.160E+00    0.239E+00
DAV:   5    -0.921786174936E+03   -0.37300E-01   -0.13971E-01 28005   0.223E+00    0.121E+00
DAV:   6    -0.921799480941E+03   -0.13306E-01   -0.68119E-02 27990   0.134E+00    0.770E-01
DAV:   7    -0.921801998059E+03   -0.25171E-02   -0.16498E-02 29430   0.818E-01    0.462E-01
DAV:   8    -0.921800635718E+03    0.13623E-02   -0.14545E-02 27930   0.673E-01    0.246E-01
DAV:   9    -0.921799676575E+03    0.95914E-03   -0.74408E-03 27825   0.359E-01    0.175E-01
DAV:  10    -0.921798027930E+03    0.16486E-02   -0.13530E-03 27705   0.260E-01    0.118E-01
DAV:  11    -0.921796730878E+03    0.12971E-02   -0.11284E-03 27030   0.219E-01    0.836E-02
DAV:  12    -0.921795899004E+03    0.83187E-03   -0.11098E-03 25365   0.195E-01    0.555E-02
DAV:  13    -0.921795564183E+03    0.33482E-03   -0.11496E-03 25065   0.156E-01    0.401E-02
DAV:  14    -0.921795333307E+03    0.23088E-03   -0.45443E-04 19905   0.133E-01    0.319E-02
DAV:  15    -0.921795284396E+03    0.48910E-04   -0.60476E-04 20925   0.139E-01    0.204E-02
DAV:  16    -0.921795398276E+03   -0.11388E-03   -0.78926E-04 20805   0.879E-02    0.174E-02
DAV:  17    -0.921795503649E+03   -0.10537E-03   -0.31968E-05 11430   0.631E-02    0.117E-02
DAV:  18    -0.921795631827E+03   -0.12818E-03   -0.74215E-05 12180   0.599E-02    0.777E-03
DAV:  19    -0.921795726041E+03   -0.94214E-04   -0.51928E-05 10425   0.623E-02    0.565E-03
DAV:  20    -0.921795803605E+03   -0.77564E-04   -0.59189E-05 10620   0.622E-02    0.457E-03
DAV:  21    -0.921795865507E+03   -0.61902E-04   -0.55406E-05 10335   0.577E-02    0.358E-03
DAV:  22    -0.921795926477E+03   -0.60970E-04   -0.50826E-05 10455   0.566E-02    0.255E-03
DAV:  23    -0.921795964346E+03   -0.37869E-04   -0.38715E-05 10140   0.527E-02
   1 F= -.92179596E+03 E0= -.92177188E+03  d E =-.481673E-01  mag=    -5.2919

  FREE ENERGIE OF THE ION-ELECTRON SYSTEM (eV)
  ---------------------------------------------------
  free  energy   TOTEN  =      -921.79596435 eV

  energy  without entropy=     -921.74779701  energy(sigma->0) =     -921.77188068

 dipolmoment           0.000000      0.000000     -0.008907 electrons x Angstroem
```

With CO₂:

```
       N       E                     dE             d eps       ncg     rms          rms(c)
DAV:   1    -0.947681705571E+03   -0.94768E+03   -0.10924E+01 24495   0.198E+01    0.771E+00
DAV:   2    -0.947286167835E+03    0.39554E+00   -0.55471E+00 28500   0.145E+01    0.695E+00
DAV:   3    -0.947013839525E+03    0.27233E+00   -0.87897E-01 29730   0.782E+00    0.283E+00
DAV:   4    -0.947046963722E+03   -0.33124E-01   -0.15606E-01 29655   0.156E+00    0.243E+00
DAV:   5    -0.947086949876E+03   -0.39986E-01   -0.17705E-01 29490   0.213E+00    0.127E+00
DAV:   6    -0.947100924584E+03   -0.13975E-01   -0.74742E-02 29625   0.133E+00    0.781E-01
DAV:   7    -0.947104008670E+03   -0.30841E-02   -0.18532E-02 31155   0.785E-01    0.472E-01
DAV:   8    -0.947103127350E+03    0.88132E-03   -0.15590E-02 29490   0.652E-01    0.247E-01
DAV:   9    -0.947102337701E+03    0.78965E-03   -0.74266E-03 28800   0.346E-01    0.176E-01
DAV:  10    -0.947100879753E+03    0.14579E-02   -0.15514E-03 29325   0.252E-01    0.118E-01
DAV:  11    -0.947099759132E+03    0.11206E-02   -0.11361E-03 28065   0.205E-01    0.848E-02
DAV:  12    -0.947098971983E+03    0.78715E-03   -0.10296E-03 26595   0.188E-01    0.567E-02
DAV:  13    -0.947098623811E+03    0.34817E-03   -0.12070E-03 26775   0.153E-01    0.400E-02
DAV:  14    -0.947098370402E+03    0.25341E-03   -0.45100E-04 20910   0.132E-01    0.312E-02
DAV:  15    -0.947098289350E+03    0.81052E-04   -0.67249E-04 22440   0.136E-01    0.198E-02
DAV:  16    -0.947098395265E+03   -0.10592E-03   -0.79588E-04 22515   0.861E-02    0.177E-02
DAV:  17    -0.947098469257E+03   -0.73992E-04   -0.32708E-05 12120   0.599E-02    0.121E-02
DAV:  18    -0.947098561267E+03   -0.92009E-04   -0.51440E-05 11625   0.545E-02    0.796E-03
DAV:  19    -0.947098624714E+03   -0.63447E-04   -0.47316E-05 11490   0.599E-02    0.575E-03
DAV:  20    -0.947098675220E+03   -0.50506E-04   -0.49996E-05 11445   0.569E-02
   1 F= -.94709868E+03 E0= -.94707466E+03  d E =-.480260E-01  mag=    -5.2901

  FREE ENERGIE OF THE ION-ELECTRON SYSTEM (eV)
  ---------------------------------------------------
  free  energy   TOTEN  =      -947.09867522 eV

  energy  without entropy=     -947.05064920  energy(sigma->0) =     -947.07466221

 dipolmoment           0.000000      0.000000     -0.009148 electrons x Angstroem

 POSITION                                       TOTAL-FORCE (eV/Angst)
 -----------------------------------------------------------------------------------
      5.24260      4.75357     31.38857         0.004880      0.046906     -0.100057
     -0.88876     10.50077      7.65189         0.275375      1.539219      0.883161
      1.42520      0.30634      8.19570        -0.212255     -1.585913     -0.903070
      5.06961      0.06382     11.24350        -0.709997     -1.093985      0.650978
      2.39938     10.38169     11.74892         0.689716      1.099067     -0.660946
      2.96234      9.02942     14.80908        -0.002932     -0.008547     -0.004380
      2.38093      8.21120     15.25354         0.003860      0.008397     -0.015260
      3.70680      4.64332     27.60213         0.039865     -0.031014     -0.904964
      3.68986      4.66537     28.69333        -0.052889      0.020780      0.913944
      4.69908      3.88556     31.93205        -0.046499     -0.098304      0.062548
      5.78524      5.62164     30.84007         0.041477      0.040074      0.040182
      2.05574      6.54465     19.92535         0.114207      0.021911      0.230851
      5.52449      6.55488     19.93483         0.068345     -0.067716      0.172951
      1.98976      1.62279     20.02284         0.118124      0.096186     -0.018545
      5.72882      1.63893     20.04660        -0.042717      0.024412     -0.021289
      3.63009      9.01647     22.79577         0.122479     -0.035865      0.117947
      0.45614      9.01795     22.81557        -0.163894     -0.100102      0.105039
      0.45074      4.09559     22.91751        -0.547621     -0.039903     -0.268157
      3.76633      4.08795     22.92199         0.404663      0.007929     -0.261089
      0.38570      2.33633     18.27131        -0.038287     -0.126609     -0.160943
      0.32572      5.42924     18.38212         0.008592      0.074389     -0.259064
      3.79729      5.44760     18.39105         0.042245      0.035184     -0.245812
      3.84533      2.36906     18.41676         0.006716     -0.055864     -0.120103
      3.80510      7.74645     18.43734        -0.004038     -0.052569     -0.255499
      0.33562      7.75614     18.44416        -0.033122     -0.119947     -0.267453
      3.91428      0.08655     19.07811        -0.004403     -0.010880     -0.053341
     -1.67248     10.91893     19.30189        -0.035292     -0.101871     -0.052609
      2.07262      8.98568     20.84917        -0.087924      0.110698      0.023772
      2.07697      4.09017     20.95214         0.097350     -0.040116     -0.042686
     -1.39521      8.97705     20.96715        -0.090129      0.184415     -0.007521
      5.56668      4.10004     21.00400        -0.012461      0.033343     -0.071616
      3.78251      6.53503     21.86293        -0.097116      0.049820      0.069851
      3.83251      1.65700     21.86340         0.160378     -0.114894      0.091728
      0.37928      6.54331     21.87022        -0.067061      0.082283      0.052987
      0.38716      1.63970     21.99116         0.091259      0.040933      0.026750
      1.98289     10.88727     23.51563         0.004542      0.119197     -0.030279
     -1.46017     10.58649     23.73585         0.012212     -0.121030      0.068303
      5.54567      2.93929     24.40379         0.024885     -0.274767      0.312931
     -1.39330      8.30380     24.44822         0.021868      0.058664      0.082337
      5.56478      5.21371     24.36086        -0.019386      0.268924      0.443783
      2.10638      2.87986     24.43480         0.023564      0.036695      0.247126
      2.11003      5.20737     24.53208        -0.046050     -0.043287      0.109147
      2.07385      8.27803     24.54816        -0.014457      0.132960      0.068130
      5.53955      6.53009      7.36700        -0.004146     -0.042310     -0.020910
      5.31503      1.88084      7.55277        -0.089348      0.020420      0.000452
      2.12340      8.59230      8.26807         0.047894      0.067715      0.018527
      2.01457      4.29163      8.28559        -0.019140     -0.014794      0.006985
     -1.22972      8.71043     11.13853         0.019875     -0.009491     -0.006528
      5.44497      4.22567     11.12764        -0.009939     -0.004364     -0.029798
      1.71839      1.68180     11.59948         0.015538      0.028397      0.050579
      2.14346      6.50967     11.91763        -0.017942      0.003310     -0.021192
      5.37882      1.78450     14.63295         0.003006     -0.002050      0.003656
      5.65206      6.41985     14.72610        -0.001312     -0.003455      0.007554
      2.06391      4.03844     15.09525        -0.001414     -0.028261     -0.005498
     -0.37362     10.64890     15.42515        -0.001422      0.003018     -0.007734
      2.98161      0.13398     27.37512         0.001627     -0.008061     -0.025724
      0.48319      6.75944     27.86584         0.010045     -0.016508     -0.005720
     -0.18962      2.48387     28.45051         0.002006      0.011531      0.000245
      4.12318      9.11443     28.49211        -0.003399     -0.014299     -0.014659
 -----------------------------------------------------------------------------------
    total drift:                                0.020336      0.062662      0.062801
```

For CO₂ alone:

```
  FREE ENERGIE OF THE ION-ELECTRON SYSTEM (eV)
  ---------------------------------------------------
  free  energy   TOTEN  =       -25.19075556 eV

  energy  without entropy=      -25.19075556  energy(sigma->0) =      -25.19075556
```

So E = −947.0747 − (−921.7719) − (−25.1908) = −0.112 eV, against PET-MAD's −0.377. The largest force on the molecule's atoms is 0.13 eV/Å.

With CO:

```
       N       E                     dE             d eps       ncg     rms          rms(c)
DAV:   1    -0.938627497664E+03   -0.93863E+03   -0.10866E+01 22980   0.203E+01    0.757E+00
DAV:   2    -0.938229208608E+03    0.39829E+00   -0.52515E+00 27075   0.152E+01    0.683E+00
DAV:   3    -0.937971663366E+03    0.25755E+00   -0.70776E-01 28170   0.803E+00    0.282E+00
DAV:   4    -0.938001431657E+03   -0.29768E-01   -0.15334E-01 27855   0.165E+00    0.240E+00
DAV:   5    -0.938037096238E+03   -0.35665E-01   -0.17621E-01 28605   0.225E+00    0.125E+00
DAV:   6    -0.938050794756E+03   -0.13699E-01   -0.74769E-02 28005   0.139E+00    0.797E-01
DAV:   7    -0.938053323878E+03   -0.25291E-02   -0.19216E-02 29595   0.843E-01    0.468E-01
DAV:   8    -0.938051863022E+03    0.14609E-02   -0.16627E-02 27705   0.709E-01    0.244E-01
DAV:   9    -0.938050903176E+03    0.95985E-03   -0.83766E-03 27405   0.372E-01    0.172E-01
DAV:  10    -0.938049301835E+03    0.16013E-02   -0.16240E-03 28410   0.268E-01    0.118E-01
DAV:  11    -0.938048115900E+03    0.11859E-02   -0.12251E-03 26430   0.218E-01    0.853E-02
DAV:  12    -0.938047280175E+03    0.83572E-03   -0.11669E-03 25650   0.198E-01    0.566E-02
DAV:  13    -0.938046935336E+03    0.34484E-03   -0.12536E-03 24870   0.155E-01    0.409E-02
DAV:  14    -0.938046685712E+03    0.24962E-03   -0.48201E-04 19020   0.131E-01    0.340E-02
DAV:  15    -0.938046596828E+03    0.88884E-04   -0.65101E-04 20730   0.143E-01    0.215E-02
DAV:  16    -0.938046675368E+03   -0.78540E-04   -0.80927E-04 21090   0.961E-02    0.177E-02
DAV:  17    -0.938046777499E+03   -0.10213E-03   -0.58197E-05 12420   0.711E-02    0.113E-02
DAV:  18    -0.938046862907E+03   -0.85408E-04   -0.82707E-05 12015   0.631E-02    0.799E-03
DAV:  19    -0.938046955085E+03   -0.92178E-04   -0.62354E-05 10440   0.688E-02    0.593E-03
DAV:  20    -0.938047019393E+03   -0.64308E-04   -0.96687E-05 11250   0.653E-02    0.464E-03
DAV:  21    -0.938047079693E+03   -0.60300E-04   -0.54753E-05 10140   0.608E-02    0.370E-03
DAV:  22    -0.938047129521E+03   -0.49828E-04   -0.55936E-05 10485   0.550E-02
   1 F= -.93804713E+03 E0= -.93802306E+03  d E =-.481337E-01  mag=    -5.2903

  FREE ENERGIE OF THE ION-ELECTRON SYSTEM (eV)
  ---------------------------------------------------
  free  energy   TOTEN  =      -938.04712952 eV

  energy  without entropy=     -937.99899583  energy(sigma->0) =     -938.02306267

 dipolmoment           0.000000      0.000000     -0.025421 electrons x Angstroem

 POSITION                                       TOTAL-FORCE (eV/Angst)
 -----------------------------------------------------------------------------------
      1.16178      4.26911     31.59781        -0.001997      0.019535     -0.017698
     -0.88876     10.50077      7.65189         0.275315      1.538446      0.883594
      1.42520      0.30634      8.19570        -0.212085     -1.585466     -0.902088
      5.06961      0.06382     11.24350        -0.709446     -1.093309      0.650070
      2.39938     10.38169     11.74892         0.689281      1.098250     -0.660847
      2.96234      9.02942     14.80908        -0.002742     -0.008341     -0.005376
      2.38093      8.21120     15.25354         0.003770      0.008074     -0.015625
      3.78386      4.45646     27.56981         0.103656     -0.057715     -0.909693
      3.67372      4.50764     28.65474        -0.095032      0.043528      0.928565
      0.65794      3.48209     32.22852        -0.006211     -0.017450     -0.003926
      2.05574      6.54465     19.92535         0.114221      0.022966      0.233432
      5.52449      6.55488     19.93483         0.068106     -0.067771      0.174554
      1.98976      1.62279     20.02284         0.117233      0.096596     -0.018592
      5.72882      1.63893     20.04660        -0.041801      0.024715     -0.021102
      3.63009      9.01647     22.79577         0.119254     -0.042298      0.122141
      0.45614      9.01795     22.81557        -0.159247     -0.099692      0.101475
      0.45074      4.09559     22.91751        -0.551730     -0.044772     -0.268441
      3.76633      4.08795     22.92199         0.407976      0.006232     -0.257413
      0.38570      2.33633     18.27131        -0.038337     -0.126232     -0.160548
      0.32572      5.42924     18.38212         0.008223      0.074522     -0.259646
      3.79729      5.44760     18.39105         0.042720      0.035658     -0.246644
      3.84533      2.36906     18.41676         0.006838     -0.055411     -0.121386
      3.80510      7.74645     18.43734        -0.003484     -0.052749     -0.255770
      0.33562      7.75614     18.44416        -0.033581     -0.119991     -0.267829
      3.91428      0.08655     19.07811        -0.003988     -0.011545     -0.054040
     -1.67248     10.91893     19.30189        -0.035608     -0.101275     -0.053296
      2.07262      8.98568     20.84917        -0.087797      0.109702      0.021439
      2.07697      4.09017     20.95214         0.097337     -0.040286     -0.043795
     -1.39521      8.97705     20.96715        -0.091370      0.184721     -0.006322
      5.56668      4.10004     21.00400        -0.012055      0.033067     -0.072860
      3.78251      6.53503     21.86293        -0.096567      0.049449      0.066832
      3.83251      1.65700     21.86340         0.160811     -0.114913      0.093211
      0.37928      6.54331     21.87022        -0.066933      0.082523      0.050570
      0.38716      1.63970     21.99116         0.090585      0.042151      0.025513
      1.98289     10.88727     23.51563         0.002148      0.123414     -0.033722
     -1.46017     10.58649     23.73585         0.015237     -0.119625      0.075154
      5.54567      2.93929     24.40379         0.024252     -0.261288      0.302359
     -1.39330      8.30380     24.44822         0.033710      0.051651      0.083486
      5.56478      5.21371     24.36086        -0.015464      0.257573      0.446978
      2.10638      2.87986     24.43480         0.028007      0.028757      0.251030
      2.11003      5.20737     24.53208        -0.038337     -0.043101      0.135912
      2.07385      8.27803     24.54816        -0.029289      0.116654      0.091651
      5.53955      6.53009      7.36700        -0.004147     -0.042077     -0.019609
      5.31503      1.88084      7.55277        -0.089333      0.020658      0.000834
      2.12340      8.59230      8.26807         0.047856      0.067584      0.018931
      2.01457      4.29163      8.28559        -0.019138     -0.014604      0.008135
     -1.22972      8.71043     11.13853         0.019939     -0.009497     -0.006785
      5.44497      4.22567     11.12764        -0.009823     -0.004333     -0.029936
      1.71839      1.68180     11.59948         0.015452      0.028293      0.050077
      2.14346      6.50967     11.91763        -0.017843      0.003565     -0.021506
      5.37882      1.78450     14.63295         0.003148     -0.001232      0.003795
      5.65206      6.41985     14.72610        -0.001254     -0.003340      0.007852
      2.06391      4.03844     15.09525        -0.001636     -0.028427     -0.005737
     -0.37362     10.64890     15.42515        -0.001613      0.003227     -0.006889
      3.07780      0.02333     27.39750        -0.000011     -0.000977     -0.037635
      0.50893      6.54968     28.02062         0.010139      0.004522     -0.020709
     -0.09231      2.33093     28.33978        -0.015416      0.006570     -0.009103
      4.21203      9.01972     28.44280        -0.011898     -0.014886     -0.013022
 -----------------------------------------------------------------------------------
    total drift:                                0.019615      0.060070      0.078919
```

For CO alone:

```
  FREE ENERGIE OF THE ION-ELECTRON SYSTEM (eV)
  ---------------------------------------------------
  free  energy   TOTEN  =       -16.20059487 eV

  energy  without entropy=      -16.20059487  energy(sigma->0) =      -16.20059487
```

So E = −938.0231 − (−921.7719) − (−16.2006) = −0.051 eV, against PET-MAD's −0.174. The largest force on the molecule's atoms is 0.03 eV/Å.

With H₂O:

```
       N       E                     dE             d eps       ncg     rms          rms(c)
DAV:   1    -0.937576678950E+03   -0.93758E+03   -0.10901E+01 23310   0.204E+01    0.780E+00
DAV:   2    -0.937157486799E+03    0.41919E+00   -0.56637E+00 27270   0.157E+01    0.690E+00
DAV:   3    -0.936908650398E+03    0.24884E+00   -0.72772E-01 28245   0.794E+00    0.280E+00
DAV:   4    -0.936943357929E+03   -0.34708E-01   -0.14080E-01 27900   0.162E+00    0.239E+00
DAV:   5    -0.936984143348E+03   -0.40785E-01   -0.17240E-01 27720   0.229E+00    0.118E+00
DAV:   6    -0.936996916236E+03   -0.12773E-01   -0.68715E-02 28065   0.136E+00    0.785E-01
DAV:   7    -0.937000103668E+03   -0.31874E-02   -0.19216E-02 28935   0.801E-01    0.479E-01
DAV:   8    -0.936999247006E+03    0.85666E-03   -0.15060E-02 28065   0.713E-01    0.246E-01
DAV:   9    -0.936998298846E+03    0.94816E-03   -0.78679E-03 27330   0.356E-01    0.183E-01
DAV:  10    -0.936996704246E+03    0.15946E-02   -0.16140E-03 28005   0.274E-01    0.119E-01
DAV:  11    -0.936995548706E+03    0.11555E-02   -0.13593E-03 26640   0.225E-01    0.891E-02
DAV:  12    -0.936994874542E+03    0.67416E-03   -0.11220E-03 23820   0.205E-01    0.563E-02
DAV:  13    -0.936994683038E+03    0.19150E-03   -0.14355E-03 24765   0.148E-01    0.430E-02
DAV:  14    -0.936994493663E+03    0.18938E-03   -0.31774E-04 17475   0.129E-01    0.361E-02
DAV:  15    -0.936994440814E+03    0.52849E-04   -0.71158E-04 20385   0.135E-01    0.239E-02
DAV:  16    -0.936994543390E+03   -0.10258E-03   -0.65504E-04 19380   0.956E-02    0.182E-02
DAV:  17    -0.936994645899E+03   -0.10251E-03   -0.80671E-05 12960   0.719E-02    0.123E-02
DAV:  18    -0.936994763678E+03   -0.11778E-03   -0.82548E-05 12120   0.643E-02    0.937E-03
DAV:  19    -0.936994860620E+03   -0.96942E-04   -0.10272E-04 11070   0.697E-02    0.571E-03
DAV:  20    -0.936994936840E+03   -0.76220E-04   -0.74599E-05 10695   0.667E-02    0.459E-03
DAV:  21    -0.936994976487E+03   -0.39647E-04   -0.58345E-05 10320   0.618E-02
   1 F= -.93699498E+03 E0= -.93697096E+03  d E =-.480394E-01  mag=    -5.2876

  FREE ENERGIE OF THE ION-ELECTRON SYSTEM (eV)
  ---------------------------------------------------
  free  energy   TOTEN  =      -936.99497649 eV

  energy  without entropy=     -936.94693708  energy(sigma->0) =     -936.97095678

 dipolmoment           0.000000      0.000000     -0.057537 electrons x Angstroem

 POSITION                                       TOTAL-FORCE (eV/Angst)
 -----------------------------------------------------------------------------------
      4.03259      2.14996     30.60176         0.009831     -0.014503     -0.015671
      3.21129      3.41983     30.51158         0.013076      0.028447     -0.010045
     -0.88876     10.50077      7.65189         0.275274      1.538890      0.883288
      1.42520      0.30634      8.19570        -0.212272     -1.585847     -0.902804
      5.06961      0.06382     11.24350        -0.709807     -1.093563      0.650449
      2.39938     10.38169     11.74892         0.689359      1.098689     -0.660892
      2.96234      9.02942     14.80908        -0.002592     -0.008044     -0.002390
      2.38093      8.21120     15.25354         0.004514      0.009159     -0.012793
      3.86692      4.86693     27.55108         0.083475     -0.072667     -0.789873
      3.77910      4.93368     28.63762        -0.076015      0.074955      0.803180
      3.14022      2.46537     30.43697        -0.023570     -0.045330      0.006770
      2.05574      6.54465     19.92535         0.113985      0.022078      0.232673
      5.52449      6.55488     19.93483         0.067997     -0.067640      0.174805
      1.98976      1.62279     20.02284         0.116239      0.096685     -0.017381
      5.72882      1.63893     20.04660        -0.041905      0.025018     -0.020087
      3.63009      9.01647     22.79577         0.125258     -0.040502      0.128315
      0.45614      9.01795     22.81557        -0.163342     -0.099821      0.107158
      0.45074      4.09559     22.91751        -0.550817     -0.040537     -0.267256
      3.76633      4.08795     22.92199         0.408111      0.007706     -0.260266
      0.38570      2.33633     18.27131        -0.038270     -0.127052     -0.162708
      0.32572      5.42924     18.38212         0.008644      0.073936     -0.259610
      3.79729      5.44760     18.39105         0.042210      0.036022     -0.246440
      3.84533      2.36906     18.41676         0.006833     -0.056796     -0.121885
      3.80510      7.74645     18.43734        -0.003896     -0.052991     -0.256205
      0.33562      7.75614     18.44416        -0.033153     -0.119779     -0.267851
      3.91428      0.08655     19.07811        -0.004065     -0.010168     -0.054924
     -1.67248     10.91893     19.30189        -0.035776     -0.100794     -0.054805
      2.07262      8.98568     20.84917        -0.088065      0.108588      0.023868
      2.07697      4.09017     20.95214         0.097814     -0.039276     -0.042145
     -1.39521      8.97705     20.96715        -0.090885      0.184483     -0.007729
      5.56668      4.10004     21.00400        -0.012651      0.033183     -0.071631
      3.78251      6.53503     21.86293        -0.097027      0.050314      0.066609
      3.83251      1.65700     21.86340         0.160972     -0.117226      0.092899
      0.37928      6.54331     21.87022        -0.066284      0.083259      0.050341
      0.38716      1.63970     21.99116         0.091680      0.039648      0.029293
      1.98289     10.88727     23.51563         0.002367      0.124762     -0.027222
     -1.46017     10.58649     23.73585         0.011104     -0.118278      0.071374
      5.54567      2.93929     24.40379         0.022397     -0.266823      0.315560
     -1.39330      8.30380     24.44822         0.035468      0.048281      0.061072
      5.56478      5.21371     24.36086         0.001980      0.262310      0.424678
      2.10638      2.87986     24.43480         0.027814      0.026624      0.251737
      2.11003      5.20737     24.53208        -0.053470     -0.038118      0.127352
      2.07385      8.27803     24.54816        -0.026290      0.124720      0.070930
      5.53955      6.53009      7.36700        -0.004200     -0.042151     -0.019836
      5.31503      1.88084      7.55277        -0.089466      0.020379      0.000829
      2.12340      8.59230      8.26807         0.047788      0.067803      0.019324
      2.01457      4.29163      8.28559        -0.019293     -0.014685      0.008466
     -1.22972      8.71043     11.13853         0.019788     -0.009490     -0.006457
      5.44497      4.22567     11.12764        -0.009936     -0.004576     -0.029776
      1.71839      1.68180     11.59948         0.015538      0.028074      0.050297
      2.14346      6.50967     11.91763        -0.017860      0.003555     -0.022056
      5.37882      1.78450     14.63295         0.003040     -0.001900      0.003306
      5.65206      6.41985     14.72610        -0.001304     -0.003494      0.007005
      2.06391      4.03844     15.09525        -0.001689     -0.028701     -0.006291
     -0.37362     10.64890     15.42515        -0.001579      0.003201     -0.007616
      2.96298      0.09554     27.39281        -0.001493      0.012528     -0.037825
      0.49468      6.73894     27.95534         0.004044     -0.018214     -0.004246
     -0.15047      2.46168     28.42317        -0.026639      0.017940     -0.000167
      4.12912      9.13036     28.25255        -0.002987     -0.012272      0.005303
 -----------------------------------------------------------------------------------
    total drift:                                0.023806      0.065885      0.073538
```

For H₂O alone:

```
  FREE ENERGIE OF THE ION-ELECTRON SYSTEM (eV)
  ---------------------------------------------------
  free  energy   TOTEN  =       -15.06444121 eV

  energy  without entropy=      -15.06444121  energy(sigma->0) =      -15.06444121
```

So E = −936.9710 − (−921.7719) − (−15.0644) = −0.135 eV, against PET-MAD's −0.088. The largest force on the molecule's atoms is 0.05 eV/Å.

## Result

| Molecule | PET-MAD (eV) | DFT at that geometry, where checked (eV) | Closest contacts (Å) |
| --- | --- | --- | --- |
| CO₂ | −0.38 | −0.11 | C–N 3.11, O–N 3.15 |
| CO | −0.17 | −0.05 | C–N 3.88, O–Xe 4.12 |
| H₂O | −0.09 | −0.13 | H–N 2.48, O–N 3.12 |
| NH₃ | −0.06 |  | H–N 3.18, N–Xe 3.80 |
| H₂O, split | 3.41 |  | H–Se 1.62, O–Se 1.91 |

DFT differs from PET-MAD by +0.26, +0.12 and −0.05 eV. The largest in size, 0.26 eV, is taken as PET-MAD's error bar for the molecules that were checked.

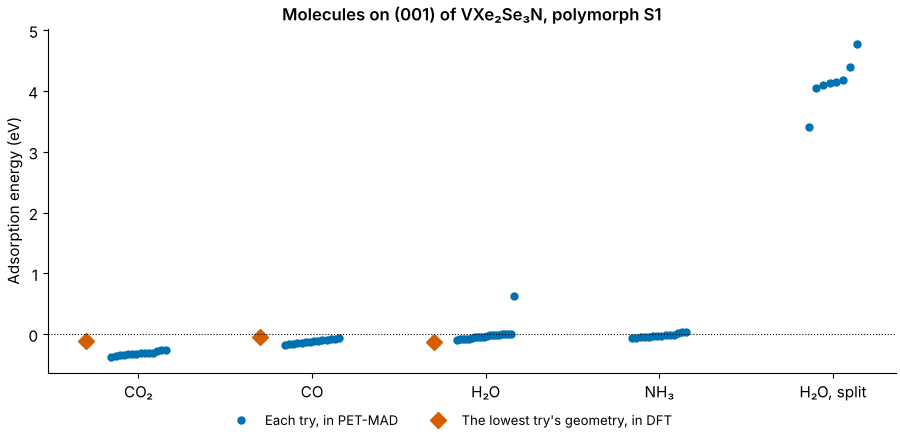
The adsorption energy at the end of each try that counts. Below zero the molecule is bound.

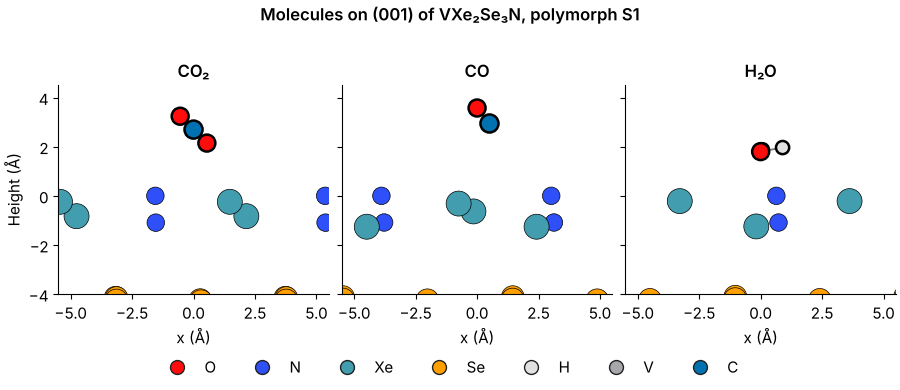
The geometries of the most strongly bound molecules in PET-MAD, seen along y, with a slice of the slab 7.2 Å deep. The molecule's atoms have heavy outlines and are drawn in front, and heights are from the face's outermost atom, which can lie outside the slice.

## Limits

These are static energies at 0 K for one molecule in each cell, with no zero-point energy or entropy. No barrier to splitting was calculated, and a search from random starts can miss the lowest site. Molecules with a spin, such as O₂, were left out, as PET-MAD has none. CO₂ was only started straight, and its lowest try stayed nearly so. Bent and bonded to the face, it might bind far more strongly.
